# Phonon polaritons: KEr3Te3Br18Cl4, polymorph F1

The nominal charges in KEr3Te3Br18Cl4 are K +1, Er +3, Te +4, Br -1 and Cl -1.

## Ordering F1-117 (P1)

It stands for 59% of the polymorph at 300 K. Its modes are its own, so what follows isn't averaged with other orderings.

The modes are from r²SCAN+rVV10, and the response to a field from r²SCAN, in our DFT code. The log of the vibrations tells of the 4f electrons.

Light and a polar vibration of the same frequency mix into a phonon polariton. Its wave vector is k = 2πν√ε(ν), where ε(ν) is ε∞ plus each mode's S/(ν₀² − ν²). The strengths S follow from the Born charges and the modes, and are printed in the log of the infrared spectrum.

With ε∞ of 4.015, 3.575 and 3.894 along x, y and z, and without damping, these give the following. A dash marks a negative permittivity, at which no wave travels. Only the diagonal is used, which is approximate in a crystal of this low symmetry.

| cm⁻¹ | ε xx | ε yy | ε zz | k/2π along x, y, z's fields (cm⁻¹) |
| --- | --- | --- | --- | --- |
| 5.4 | 9.45 | 6.01 | 9.33 | 17 13 16 |
| 10.4 | 9.63 | 6.13 | 10.06 | 32 26 33 |
| 15.4 | 9.78 | 6.20 | 10.34 | 48 38 50 |
| 20.4 | 10.30 | 6.33 | 9.38 | 65 51 62 |
| 25.4 | 17.01 | 5.93 | 13.70 | 105 62 94 |
| 30.4 | 9.49 | 4.63 | 4.94 | 94 65 68 |
| 35.4 | 11.81 | 5.98 | 8.59 | 122 87 104 |
| 40.4 | 10.91 | 6.76 | 8.08 | 133 105 115 |
| 45.4 | 11.11 | 6.28 | 8.86 | 151 114 135 |
| 50.4 | 9.34 | 8.03 | 11.22 | 154 143 169 |
| 55.4 | -16.14 | 5.43 | -19.79 | – 129 – |
| 60.4 | 8.02 | 6.08 | 13.02 | 171 149 218 |
| 65.4 | 9.64 | 3.51 | 5.63 | 203 122 155 |
| 70.4 | 9.61 | 1.02 | -5.47 | 218 71 – |
| 75.4 | -0.62 | 7.58 | 8.66 | – 208 222 |
| 80.4 | 9.43 | 4.00 | 3.25 | 247 161 145 |
| 85.4 | 10.64 | 10.86 | 54.05 | 279 281 628 |
| 90.4 | 3.15 | 5.85 | -42.75 | 160 219 – |
| 95.4 | 14.51 | 6.38 | 31.36 | 363 241 534 |
| 100.4 | 26.50 | 11.48 | 6.50 | 517 340 256 |
| 105.4 | 7.88 | 6.62 | -1.15 | 296 271 – |
| 110.4 | 11.67 | -0.15 | 6.38 | 377 – 279 |
| 115.4 | -0.41 | 3.91 | 3.84 | – 228 226 |
| 120.4 | -5.18 | -2.00 | 5.40 | – – 280 |
| 125.4 | -3.37 | 4.67 | 1.15 | – 271 134 |
| 130.4 | 3.46 | 4.66 | 4.24 | 242 282 268 |
| 135.4 | 3.53 | 5.83 | 5.87 | 254 327 328 |
| 140.4 | 5.49 | 9.64 | 10.58 | 329 436 457 |
| 145.4 | 16.77 | 21.49 | 34.63 | 595 674 856 |
| 150.4 | 5.69 | 1.70 | -4.59 | 359 196 – |
| 155.4 | -8.26 | -1.33 | 0.22 | – – 72 |
| 160.4 | 6.33 | 1.84 | 1.17 | 403 217 174 |
| 165.4 | 106.91 | 12.75 | 5.94 | 1710 590 403 |
| 170.4 | 9.23 | 4.09 | 4.88 | 518 344 376 |
| 175.4 | -4.24 | -112.08 | -101.33 | – – – |
| 180.4 | -0.50 | 4.75 | -3.14 | – 393 – |
| 185.4 | 6.32 | 6.23 | 4.80 | 466 463 406 |
| 190.4 | 22.45 | 16.50 | 10.75 | 902 773 624 |
| 195.4 | -11.27 | -3.69 | 6.40 | – – 494 |
| 200.4 | -11.41 | 1.78 | 4.00 | – 267 401 |
| 205.4 | -4.07 | 3.64 | 8.37 | – 392 594 |
| 210.4 | -4.96 | 6.04 | 26.15 | – 517 1076 |
| 215.4 | 0.52 | 46.59 | 18.34 | 156 1470 922 |
| 220.4 | -3.62 | 15.48 | 1.51 | – 867 270 |
| 225.4 | 0.22 | -8.78 | 6.64 | 107 – 581 |
| 230.4 | 19.05 | 3.96 | 21.53 | 1006 459 1069 |
| 235.4 | 1.00 | 4.92 | 0.57 | 236 522 178 |
| 240.4 | -1.09 | -0.05 | -5.82 | – – – |
| 245.4 | 10.38 | 2.27 | -0.30 | 791 370 – |
| 250.4 | 2.18 | 2.15 | 0.90 | 370 367 238 |
| 255.4 | -13.34 | -0.64 | -2.94 | – – – |
| 260.4 | 0.00 | -7.10 | -19.29 | 3 – – |
| 265.4 | 1.50 | 1.86 | 2.46 | 325 362 417 |
| 270.4 | 1.36 | 1.30 | 1.20 | 316 308 297 |
| 275.4 | 1.72 | 1.79 | 1.71 | 361 369 360 |
| 280.4 | 1.93 | 2.01 | 1.97 | 390 398 393 |
| 285.4 | 2.09 | 2.16 | 2.15 | 413 420 419 |
| 290.4 | 2.23 | 2.28 | 2.30 | 433 439 440 |
| 295.4 | 2.34 | 2.38 | 2.42 | 452 456 459 |
| 300.4 | 2.44 | 2.47 | 2.52 | 469 472 477 |
| 305.4 | 2.53 | 2.54 | 2.61 | 486 487 493 |
| 310.4 | 2.61 | 2.61 | 2.69 | 502 501 509 |
| 315.4 | 2.68 | 2.66 | 2.76 | 517 515 524 |
| 320.4 | 2.75 | 2.71 | 2.82 | 531 528 538 |
| 325.4 | 2.81 | 2.76 | 2.87 | 545 540 552 |
| 330.4 | 2.86 | 2.80 | 2.92 | 559 553 565 |
| 335.4 | 2.91 | 2.84 | 2.97 | 573 565 578 |

Where some of the whole tensor's principal values are negative and others positive the crystal is hyperbolic, and guides light on cones. These are the ranges over which the number of negative values stays the same, leaving out those narrower than 3 cm⁻¹:

| From (cm⁻¹) | To (cm⁻¹) | Signs |
| --- | --- | --- |
| 199 | 203 | one principal value negative |
| 207 | 212 | one principal value negative |
| 247 | 251 | one principal value negative |

A flat face binds a surface polariton near where ε rises through −1, and a small sphere resonates where it rises through −2. Taking each axis as if it were isotropic, and leaving out crossings that lie within 1 cm⁻¹ of a mode with strength along that axis:

| Axis | ε = −1 (cm⁻¹) | ε = −2 (cm⁻¹) |
| --- | --- | --- |
| x | 123, 127, 203, 240, 256 | 123, 202, 214 |
| y | 217 | 196, 217 |
| z | 154, 181, 218, 235, 243, 261 | 153, 215, 218, 242 |

With a break of under 0.5 cm⁻¹ taken as none, the widest band in which ε is under −1 is 207.2–215.0 cm⁻¹ along x, 223.9–229.1 cm⁻¹ along y and 238.5–243.5 cm⁻¹ along z. Such a band can end within 1 cm⁻¹ of a mode, and so at a crossing that the table leaves out.

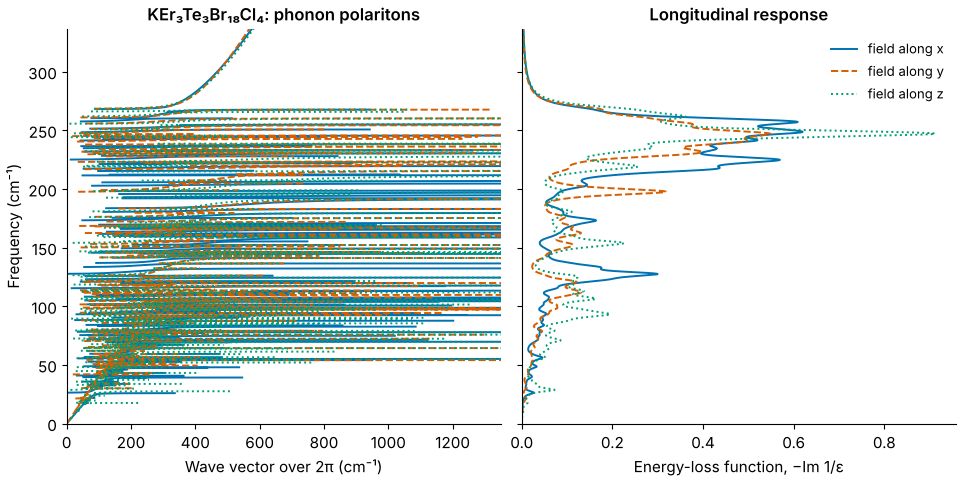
Left: the dispersion of light in ordering F1-117 (P1), without damping, for a field along each Cartesian axis. No wave travels where a curve is missing. Right: the energy-loss function with the assumed widths, which peaks at the longitudinal frequencies.

The widest ranges over which it is hyperbolic without a break, on a grid with steps of 0.06 cm⁻¹, are 207–220, 192–203 and 220–230 cm⁻¹.

## Ordering F1-1 (Cc)

It stands for 34% of the polymorph at 300 K. Its modes are its own, so what follows isn't averaged with other orderings.

The modes are from r²SCAN+rVV10, and the response to a field from r²SCAN, in our DFT code. The log of the vibrations tells of the 4f electrons.

Light and a polar vibration of the same frequency mix into a phonon polariton. Its wave vector is k = 2πν√ε(ν), where ε(ν) is ε∞ plus each mode's S/(ν₀² − ν²). The strengths S follow from the Born charges and the modes, and are printed in the log of the infrared spectrum.

With ε∞ of 4.037, 3.619 and 3.924 along x, y and z, and without damping, these give the following. A dash marks a negative permittivity, at which no wave travels. Only the diagonal is used, which is approximate in a crystal of this low symmetry.

| cm⁻¹ | ε xx | ε yy | ε zz | k/2π along x, y, z's fields (cm⁻¹) |
| --- | --- | --- | --- | --- |
| 5.4 | 9.48 | 6.22 | 9.78 | 17 13 17 |
| 10.4 | 9.64 | 6.32 | 10.19 | 32 26 33 |
| 15.4 | 9.80 | 6.48 | 11.46 | 48 39 52 |
| 20.4 | 10.09 | 6.74 | -6.43 | 65 53 – |
| 25.4 | 15.19 | 5.36 | 16.29 | 99 59 103 |
| 30.4 | 9.82 | 6.65 | 5.03 | 95 78 68 |
| 35.4 | 11.39 | 5.86 | 7.48 | 119 86 97 |
| 40.4 | -39.16 | 6.37 | 6.94 | – 102 106 |
| 45.4 | 10.31 | 6.21 | 9.10 | 146 113 137 |
| 50.4 | 7.97 | 6.54 | 12.15 | 142 129 176 |
| 55.4 | 52.28 | 5.19 | 11.77 | 401 126 190 |
| 60.4 | 7.92 | 4.81 | 12.70 | 170 132 215 |
| 65.4 | 11.64 | 7.80 | 12.41 | 223 183 230 |
| 70.4 | 20.97 | 72.04 | -14.89 | 322 598 – |
| 75.4 | 5.04 | 6.52 | 7.03 | 169 193 200 |
| 80.4 | 8.11 | 3.80 | 10.78 | 229 157 264 |
| 85.4 | 14.88 | 44.59 | 4.75 | 329 570 186 |
| 90.4 | 11.98 | 3.60 | 3.04 | 313 171 158 |
| 95.4 | 4.56 | 5.60 | 3.80 | 204 226 186 |
| 100.4 | 9.45 | 10.13 | 4.06 | 309 319 202 |
| 105.4 | -0.75 | 5.05 | -1.84 | – 237 – |
| 110.4 | 13.53 | -16.41 | 4.87 | 406 – 244 |
| 115.4 | 14.54 | 46.69 | 7.66 | 440 789 319 |
| 120.4 | -145.52 | 5.19 | -268.55 | – 274 – |
| 125.4 | -4.17 | 2.62 | 2.25 | – 203 188 |
| 130.4 | 1.99 | 4.82 | 4.42 | 184 286 274 |
| 135.4 | 4.06 | 6.20 | 5.92 | 273 337 329 |
| 140.4 | 5.48 | 5.44 | 8.18 | 329 328 402 |
| 145.4 | 6.49 | -26.31 | -1.06 | 371 – – |
| 150.4 | 7.21 | 2.06 | 2.56 | 404 216 241 |
| 155.4 | 11.66 | -1.83 | -1.69 | 531 – – |
| 160.4 | -50.94 | 2.11 | -6.88 | – 233 – |
| 165.4 | -5.21 | 3.78 | 3.44 | – 322 307 |
| 170.4 | 9.99 | 6.14 | 6.12 | 539 422 422 |
| 175.4 | 8.21 | -2.23 | -2.58 | 503 – – |
| 180.4 | 7.29 | 1.75 | 2.89 | 487 239 307 |
| 185.4 | 12.06 | 7.12 | 4.51 | 644 495 394 |
| 190.4 | 31.83 | 28.35 | 8.18 | 1074 1014 545 |
| 195.4 | -15.80 | -2.66 | 2.48 | – – 308 |
| 200.4 | -120.14 | 1.61 | 3.19 | – 254 358 |
| 205.4 | -6.91 | 3.42 | 7.19 | – 380 551 |
| 210.4 | -1.98 | 5.16 | 13.91 | – 478 785 |
| 215.4 | -9.57 | 5.80 | -11.81 | – 519 – |
| 220.4 | 0.31 | 19.03 | 9.67 | 122 961 686 |
| 225.4 | -2.23 | -16.40 | 5.69 | – – 537 |
| 230.4 | 43.22 | 0.07 | -130.32 | 1515 62 – |
| 235.4 | 11.14 | -0.80 | 0.58 | 786 – 179 |
| 240.4 | -0.27 | 2.30 | 3.85 | – 365 471 |
| 245.4 | 0.69 | -0.63 | -0.04 | 203 – – |
| 250.4 | 1.96 | 2.91 | 1.63 | 350 427 319 |
| 255.4 | -1.52 | -1.71 | 0.65 | – – 207 |
| 260.4 | 0.78 | 7.61 | -2.96 | 230 718 – |
| 265.4 | 1.38 | 4.34 | 1.58 | 312 553 333 |
| 270.4 | 1.56 | 1.32 | 1.50 | 338 311 331 |
| 275.4 | 1.79 | 1.74 | 1.84 | 368 363 373 |
| 280.4 | 1.96 | 1.98 | 2.06 | 393 394 403 |
| 285.4 | 2.11 | 2.14 | 2.23 | 415 418 427 |
| 290.4 | 2.24 | 2.27 | 2.37 | 434 438 447 |
| 295.4 | 2.35 | 2.38 | 2.49 | 453 456 466 |
| 300.4 | 2.45 | 2.47 | 2.59 | 470 472 483 |
| 305.4 | 2.54 | 2.55 | 2.67 | 486 488 499 |
| 310.4 | 2.61 | 2.62 | 2.75 | 502 502 514 |
| 315.4 | 2.69 | 2.68 | 2.81 | 517 516 529 |
| 320.4 | 2.75 | 2.73 | 2.87 | 531 529 543 |
| 325.4 | 2.81 | 2.78 | 2.93 | 546 542 557 |
| 330.4 | 2.87 | 2.82 | 2.98 | 559 555 570 |

Where some of the whole tensor's principal values are negative and others positive the crystal is hyperbolic, and guides light on cones. These are the ranges over which the number of negative values stays the same, leaving out those narrower than 3 cm⁻¹:

| From (cm⁻¹) | To (cm⁻¹) | Signs |
| --- | --- | --- |
| 153 | 156 | two negative |
| 194 | 197 | two negative |
| 200 | 207 | one principal value negative |
| 207 | 212 | one principal value negative |
| 215 | 218 | two negative |
| 236 | 241 | one principal value negative |

A flat face binds a surface polariton near where ε rises through −1, and a small sphere resonates where it rises through −2. Taking each axis as if it were isotropic, and leaving out crossings that lie within 1 cm⁻¹ of a mode with strength along that axis:

| Axis | ε = −1 (cm⁻¹) | ε = −2 (cm⁻¹) |
| --- | --- | --- |
| x | 105, 122, 127, 173, 197, 211, 219, 226, 233, 239, 256 | 73, 105, 122, 126, 197, 210, 218, 225, 233, 238 |
| y | 111, 156, 176, 196, 245 | 111, 155, 175, 229, 245 |
| z | 29, 99, 106, 122, 150, 156, 217, 237, 244, 261 | 29, 89, 105, 122, 150, 155, 217, 237, 243, 261 |

With a break of under 0.5 cm⁻¹ taken as none, the widest band in which ε is under −1 is 200.1–211.3 cm⁻¹ along x, 224.4–230.0 cm⁻¹ along y and 230.2–235.2 cm⁻¹ along z. Such a band can end within 1 cm⁻¹ of a mode, and so at a crossing that the table leaves out.

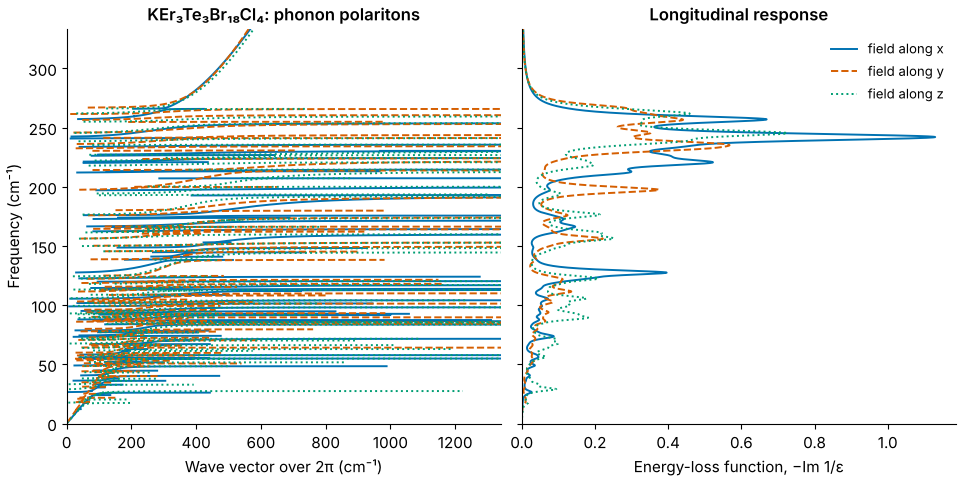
Left: the dispersion of light in ordering F1-1 (Cc), without damping, for a field along each Cartesian axis. No wave travels where a curve is missing. Right: the energy-loss function with the assumed widths, which peaks at the longitudinal frequencies.

The widest ranges over which it is hyperbolic without a break, on a grid with steps of 0.06 cm⁻¹, are 213–220, 200–207 and 191–198 cm⁻¹.
